# The vibrations of CaSm5Po4P3

The nominal charges in CaSm5Po4P3 are Ca +2, Sm +3, Po -2 and P -3. These are the harmonic vibrations of its low states, in the open learned potential PET-MAD (pet-mad-s v1.6.0), an open potential that learned r²SCAN.

## S1, at 0.0 meV/atom

Harmonic phonons, in a supercell of 104 atoms: the mean frequency is 3.68 THz and the highest 9.58 THz.
This small supercell only interpolates most wave vectors, so imaginary modes in it are weak evidence of instability. They came out at q = (0.5, 0, 0.5), 1.68i THz; q = (0.5, 0, 0), 1.68i THz.
On the mesh, 0.4% of the modes came out below 0.3i THz. Imaginary modes count as real in what follows.
The zero-point energy is 22.9 meV/atom. The vibrational free energy is -53.0 meV/atom at 300 K and -418.7 at 900 K, with entropies of 5.17 and 8.41 k per atom.

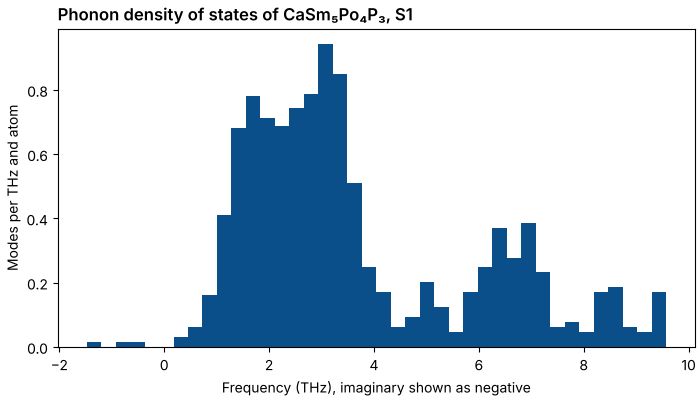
The harmonic phonon density of states of S1, from a supercell of 104 atoms in the learned potential. The mean frequency is 3.68 THz and the highest 9.57 THz.
